# The search for the structures of BaMgZnCd2O5

The nominal charges in BaMgZnCd2O5 are Ba +2, Mg +2, Zn +2, Cd +2 and O -2. A search relaxed 40470 starts, in cells of up to 60 atoms, and found 4315 distinct states, numbered from the lowest. These energies come from a learned interatomic potential, not from DFT, and are for static structures at zero pressure. They are in meV per atom above the lowest state. A structure is given by its space group, its conventional cell in Å and degrees, and one atom of each site, with its Wyckoff position and fractional coordinates. Wave vectors and meshes refer to the primitive cell that was calculated, which isn't always the one printed. An atom's neighbours are those within 1.2 times the distance of its nearest, with each distance scaled by the two atoms' covalent radii, and any within the sum of those radii.

## The course of the search

Of the states, 38 lie within 5 meV/atom of the lowest, 67 within 10, 1494 within 25, 2781 within 50 and 3785 within 100. After the first search, 3 more lineages each began from starts of their own, and then all were merged. Before the merger the first search ended at +1.1 meV/atom, and the others at +10.7, +11.7 and +1.7. No start reached the lowest state directly: it came from changing or reordering another, so a lower state may well exist. Within 50 meV/atom of it, starts reached 2763 states, 2063 of them only once and 187 twice. By the Chao1 estimate about 11314 more in that range were missed.

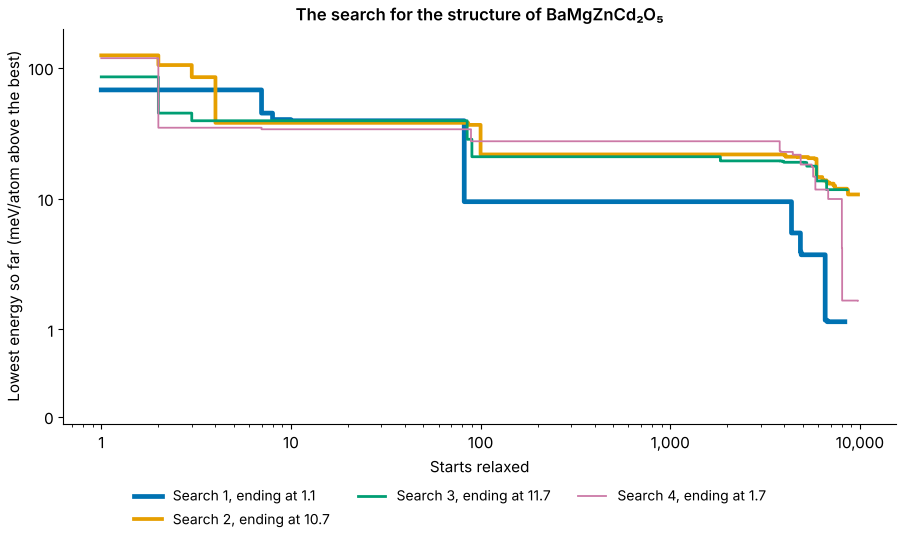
The lowest energy against the number of starts in 4 independent searches, which ended at 1.1, 10.7, 11.7 and 1.7 meV/atom above the lowest state. They were then merged, and 3,960 more starts, not shown, found nothing lower. The energy axis is linear up to 1 meV/atom and logarithmic above.

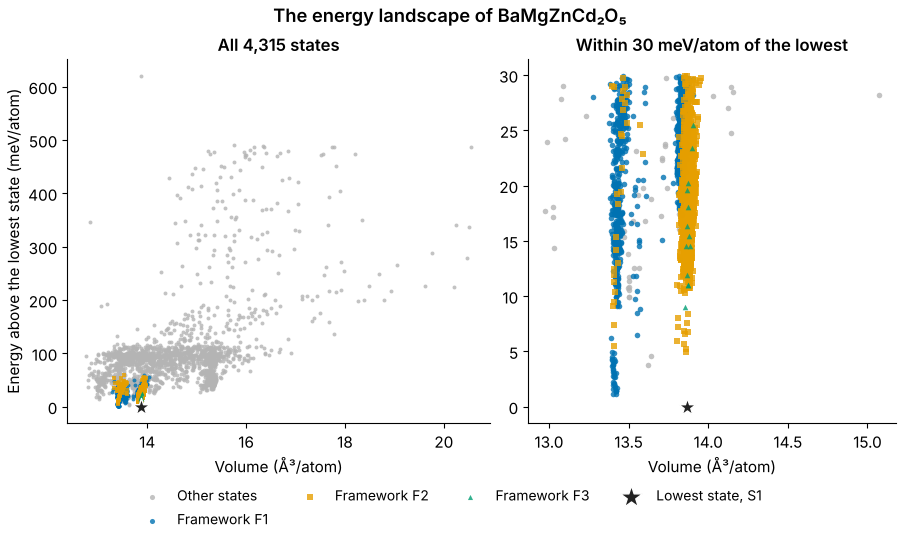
The energy and volume of the 4,315 states that the search relaxed fully, of which 2,091 lie within 30 meV/atom of the lowest. The lowest, S1, has space group P1 and 13.87 Å³/atom. Only the lower starts were followed to the end, so high states are under-counted. A framework's colour marks any state that loosely matches its geometry, in a cell of any size.

## The low-lying structures

S1, with 60 atoms in the cell that was calculated:
P1; a 5.743, b 5.747, c 26.205, α 86.0, β 86.1, γ 74.9
Ba 0.770 0.574 0.272
Ba 0.218 0.523 0.493
Ba 0.661 0.468 0.716
Ba 0.267 0.077 0.272
Ba 0.717 0.023 0.493
Ba 0.162 0.968 0.716
Mg 0.075 0.369 0.042
Mg 0.292 0.598 0.193
Mg 0.861 0.660 0.932
Mg 0.348 0.651 0.971
Mg 0.568 0.373 0.081
Mg 0.564 0.880 0.045
Zn 0.052 0.857 0.080
Zn 0.798 0.590 0.152
Zn 0.283 0.105 0.151
Zn 0.771 0.080 0.193
Zn 0.333 0.153 0.933
Zn 0.822 0.140 0.970
Cd 0.738 0.544 0.410
Cd 0.252 0.559 0.352
Cd 0.697 0.502 0.577
Cd 0.182 0.488 0.633
Cd 0.140 0.447 0.801
Cd 0.627 0.431 0.855
Cd 0.238 0.044 0.410
Cd 0.751 0.057 0.353
Cd 0.196 0.003 0.577
Cd 0.682 0.988 0.633
Cd 0.640 0.946 0.801
Cd 0.126 0.934 0.853
O 0.056 0.873 0.156
O 0.279 0.587 0.269
O 0.340 0.653 0.046
O 0.067 0.372 0.189
O 0.824 0.626 0.077
O 0.718 0.522 0.493
O 0.933 0.239 0.632
O 0.000 0.307 0.355
O 0.946 0.752 0.578
O 0.989 0.794 0.408
O 0.879 0.685 0.855
O 0.127 0.425 0.968
O 0.162 0.468 0.717
O 0.635 0.434 0.937
O 0.888 0.199 0.799
O 0.570 0.367 0.157
O 0.776 0.079 0.269
O 0.844 0.142 0.045
O 0.540 0.850 0.188
O 0.344 0.153 0.078
O 0.218 0.022 0.493
O 0.432 0.739 0.632
O 0.503 0.809 0.356
O 0.446 0.252 0.578
O 0.487 0.296 0.408
O 0.376 0.183 0.856
O 0.593 0.910 0.968
O 0.660 0.968 0.717
O 0.100 0.915 0.936
O 0.393 0.695 0.800
Ba has 8 O at 2.77–2.94 Å; Mg has 4 or 5 O at 1.95–2.32 Å; Zn has 4 O at 1.94–2.14 Å; Cd has 5 O at 2.16–2.31 Å.
Volume 13.87 Å³/atom. Energy 0.0 meV/atom.
By those neighbours, the Ba polyhedra share corners, edges and faces with one another and form sheets; the Mg polyhedra share corners and edges with one another and form sheets; the Zn polyhedra share corners with one another and form sheets; the Cd polyhedra share corners and edges with one another and form sheets. All the bonds between cations and anions together form a three-dimensional network.

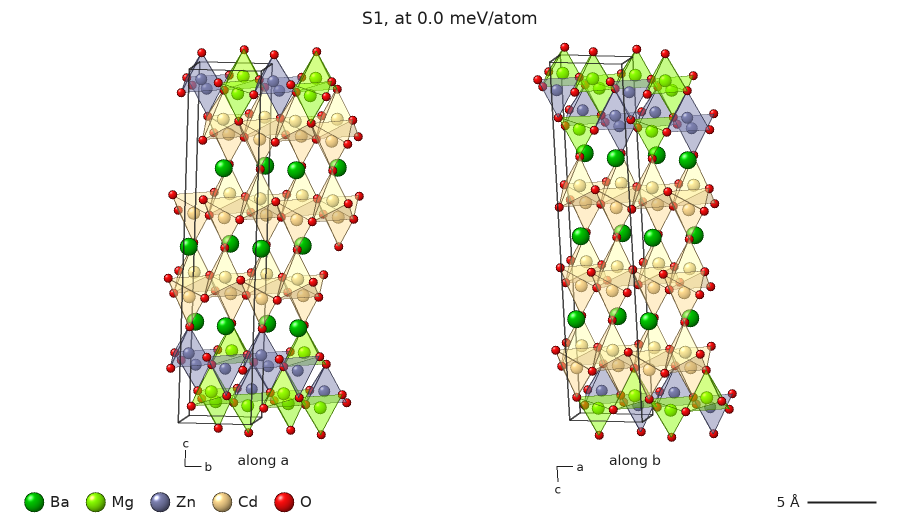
S1, at 0.0 meV/atom, seen along a (left) and along b (right), with its conventional cell outlined. Polyhedra are drawn round Mg, Zn and Cd, and the bonds of Ba are left out.

S2, with 20 atoms in the cell that was calculated:
Cmc21; a 3.453, b 34.603, c 4.492, α 90.0, β 90.0, γ 90.0
Ba 4a 0.000 0.619 0.245
Mg 4a 0.500 0.558 0.752
Zn 4a 0.000 0.526 0.256
Cd 4a 0.000 0.821 0.243
Cd 4a 0.500 0.774 0.743
O 4a 0.500 0.776 0.243
O 4a 0.000 0.819 0.743
O 4a 0.500 0.556 0.231
O 4a 0.500 0.616 0.740
O 4a 0.500 0.969 0.229
Ba has 8 O at 2.77–2.85 Å; Mg has 5 O at 1.98–2.34 Å; Zn has 4 O at 1.96–2.13 Å; Cd has 5 or 6 O at 2.19–2.44 Å.
Volume 13.42 Å³/atom. Energy +1.1 meV/atom.
By those neighbours, the Ba polyhedra share corners, edges and faces with one another and form sheets; the Mg polyhedra share corners with one another and form sheets; the Zn polyhedra share corners with one another and form sheets; the Cd polyhedra share corners and edges with one another and form sheets. All the bonds between cations and anions together form a three-dimensional network.

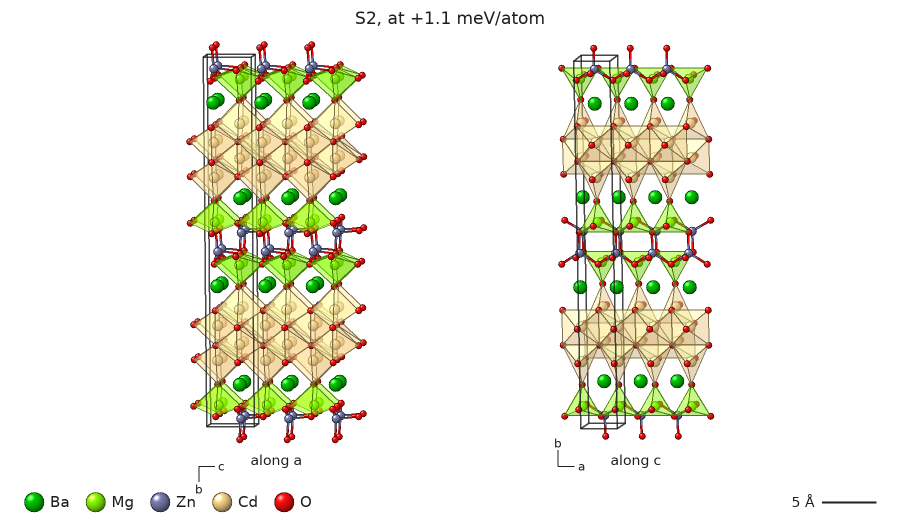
S2, at +1.1 meV/atom, seen along a (left) and along c (right), with its conventional cell outlined. Polyhedra are drawn round Mg and Cd, and the bonds of Ba are left out.

S3, with 20 atoms in the cell that was calculated:
P21/m; a 3.458, b 4.472, c 17.421, α 90.0, β 95.7, γ 90.0
Ba 2e 0.881 0.250 0.263
Mg 2e 0.441 0.750 0.383
Zn 2e 0.973 0.250 0.448
Cd 2e 0.680 0.250 0.859
Cd 2e 0.226 0.750 0.952
O 2e 0.224 0.250 0.948
O 2e 0.682 0.750 0.863
O 2e 0.444 0.250 0.389
O 2e 0.383 0.750 0.268
O 2e 0.031 0.250 0.561
Ba has 8 O at 2.78–2.83 Å; Mg has 5 O at 1.98–2.24 Å; Zn has 5 O at 1.96–2.24 Å; Cd has 5 or 6 O at 2.20–2.45 Å.
Volume 13.40 Å³/atom. Energy +1.2 meV/atom.
By those neighbours, the Ba polyhedra share corners, edges and faces with one another and form sheets; the Mg polyhedra share corners with one another and form sheets; the Zn polyhedra share corners and edges with one another and form sheets; the Cd polyhedra share corners and edges with one another and form sheets. All the bonds between cations and anions together form a three-dimensional network.

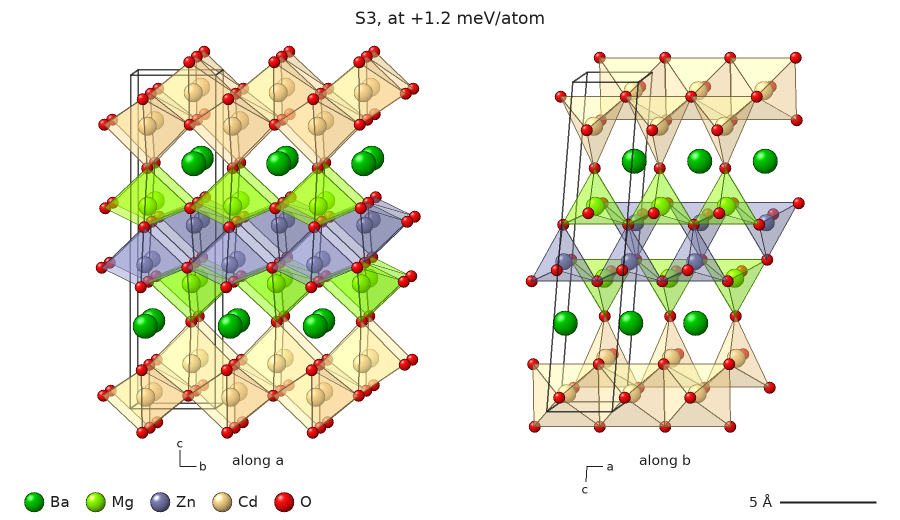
S3, at +1.2 meV/atom, seen along a (left) and along b (right), with its conventional cell outlined. Polyhedra are drawn round Mg, Zn and Cd, and the bonds of Ba are left out.

S4, with 40 atoms in the cell that was calculated:
P1; a 5.666, b 5.668, c 17.407, α 93.4, β 93.5, γ 105.2
Ba 0.433 0.440 0.739
Ba 0.937 0.942 0.740
Ba 0.066 0.571 0.264
Ba 0.567 0.071 0.265
Mg 0.893 0.897 0.554
Mg 0.409 0.912 0.619
Mg 0.593 0.607 0.385
Mg 0.094 0.104 0.385
Zn 0.371 0.401 0.554
Zn 0.888 0.419 0.620
Zn 0.104 0.623 0.449
Zn 0.610 0.125 0.451
Cd 0.490 0.493 0.954
Cd 0.967 0.470 0.862
Cd 0.991 0.993 0.954
Cd 0.467 0.970 0.861
Cd 0.015 0.517 0.051
Cd 0.515 0.017 0.051
Cd 0.038 0.040 0.143
Cd 0.537 0.540 0.144
O 0.936 0.438 0.734
O 0.440 0.935 0.735
O 0.241 0.743 0.951
O 0.648 0.655 0.612
O 0.216 0.221 0.865
O 0.738 0.241 0.951
O 0.668 0.128 0.564
O 0.178 0.143 0.613
O 0.721 0.720 0.865
O 0.136 0.644 0.563
O 0.569 0.570 0.270
O 0.073 0.070 0.270
O 0.871 0.856 0.440
O 0.287 0.789 0.140
O 0.856 0.344 0.390
O 0.370 0.357 0.442
O 0.265 0.268 0.054
O 0.787 0.289 0.140
O 0.357 0.846 0.392
O 0.766 0.767 0.054
Ba has 8 O at 2.76–2.87 Å; Mg has 4 or 5 O at 1.97–2.35 Å (uncounted ones from 2.37); Zn has 4 O at 1.96–2.16 Å; Cd has 5 or 6 O at 2.18–2.45 Å.
Volume 13.42 Å³/atom. Energy +1.4 meV/atom.
By those neighbours, the Ba polyhedra share corners, edges and faces with one another and form sheets; the Mg polyhedra share corners and edges with one another and form sheets; the Zn polyhedra share corners with one another and form sheets; the Cd polyhedra share corners and edges with one another and form sheets. All the bonds between cations and anions together form a three-dimensional network.

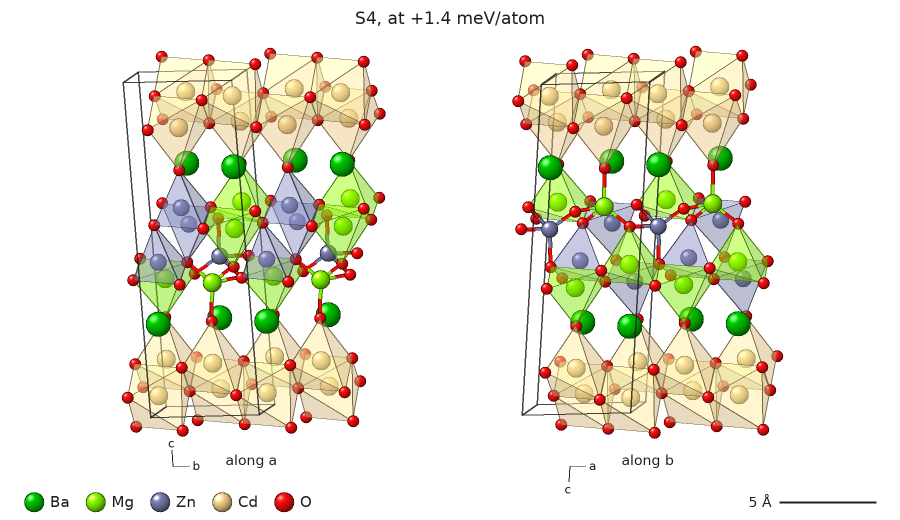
S4, at +1.4 meV/atom, seen along a (left) and along b (right), with its conventional cell outlined. Polyhedra are drawn round Mg, Zn and Cd where four to nine neighbours enclose it, and the bonds of Ba are left out.

S5, with 60 atoms in the cell that was calculated:
P1; a 5.665, b 8.232, c 17.405, α 85.2, β 86.6, γ 85.7
Ba 0.874 0.621 0.263
Ba 0.462 0.709 0.737
Ba 0.543 0.289 0.264
Ba 0.126 0.376 0.738
Ba 0.206 0.956 0.262
Ba 0.795 0.043 0.737
Mg 0.352 0.601 0.382
Mg 0.990 0.727 0.617
Mg 0.155 0.406 0.551
Mg 0.647 0.394 0.617
Mg 0.692 0.934 0.383
Mg 0.321 0.061 0.616
Zn 0.844 0.587 0.447
Zn 0.503 0.735 0.552
Zn 0.037 0.262 0.381
Zn 0.521 0.256 0.449
Zn 0.188 0.919 0.448
Zn 0.839 0.069 0.552
Cd 0.939 0.690 0.859
Cd 0.424 0.675 0.952
Cd 0.908 0.659 0.048
Cd 0.393 0.643 0.141
Cd 0.606 0.357 0.859
Cd 0.090 0.341 0.952
Cd 0.575 0.325 0.048
Cd 0.060 0.310 0.140
Cd 0.273 0.023 0.858
Cd 0.757 0.008 0.952
Cd 0.241 0.992 0.048
Cd 0.725 0.976 0.141
O 0.091 0.842 0.948
O 0.271 0.523 0.862
O 0.059 0.811 0.137
O 0.242 0.492 0.051
O 0.011 0.773 0.389
O 0.365 0.625 0.267
O 0.148 0.911 0.561
O 0.157 0.433 0.437
O 0.959 0.712 0.732
O 0.310 0.569 0.610
O 0.758 0.509 0.948
O 0.939 0.190 0.862
O 0.728 0.476 0.137
O 0.907 0.158 0.051
O 0.660 0.445 0.388
O 0.037 0.289 0.267
O 0.826 0.571 0.561
O 0.837 0.101 0.438
O 0.623 0.379 0.732
O 0.966 0.235 0.611
O 0.424 0.175 0.948
O 0.605 0.856 0.863
O 0.392 0.144 0.137
O 0.574 0.825 0.052
O 0.356 0.101 0.389
O 0.705 0.956 0.268
O 0.463 0.251 0.561
O 0.503 0.763 0.439
O 0.293 0.046 0.731
O 0.641 0.902 0.610
Ba has 8 O at 2.75–2.88 Å; Mg has 4 or 5 O at 1.97–2.36 Å (uncounted ones from 2.38); Zn has 4 or 5 O at 1.95–2.33 Å (uncounted ones from 2.40); Cd has 5 or 6 O at 2.18–2.45 Å.
Volume 13.42 Å³/atom. Energy +1.4 meV/atom.
By those neighbours, the Ba polyhedra share corners, edges and faces with one another and form sheets; the Mg polyhedra share corners and edges with one another and form sheets; the Zn polyhedra share corners and edges with one another and form sheets; the Cd polyhedra share corners and edges with one another and form sheets. All the bonds between cations and anions together form a three-dimensional network.

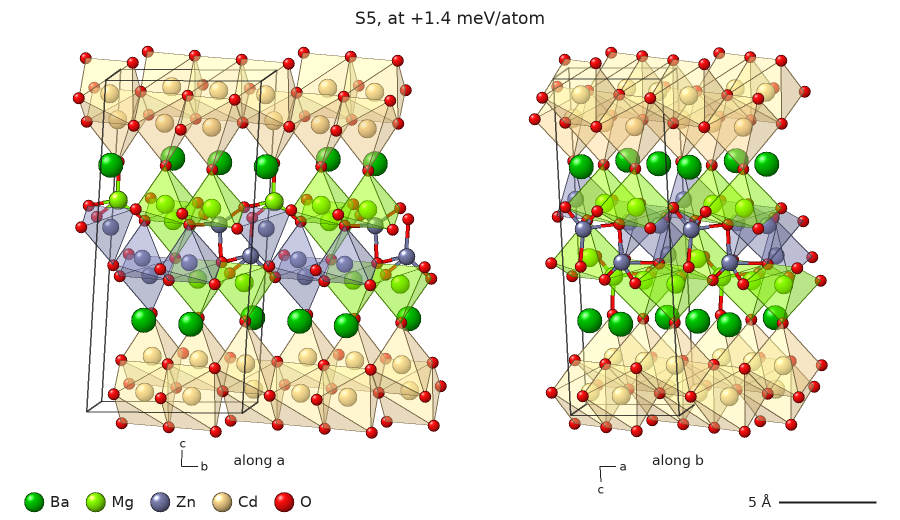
S5, at +1.4 meV/atom, seen along a (left) and along b (right), with its conventional cell outlined. Polyhedra are drawn round Mg, Zn and Cd where four to nine neighbours enclose it, and the bonds of Ba are left out.

S6, with 40 atoms in the cell that was calculated:
P1; a 5.666, b 5.666, c 17.408, α 93.4, β 93.4, γ 105.1
Ba 0.433 0.439 0.739
Ba 0.936 0.941 0.739
Ba 0.066 0.570 0.264
Ba 0.566 0.071 0.265
Mg 0.406 0.908 0.620
Mg 0.111 0.616 0.451
Mg 0.595 0.608 0.386
Mg 0.092 0.101 0.386
Zn 0.378 0.396 0.556
Zn 0.888 0.904 0.554
Zn 0.894 0.424 0.621
Zn 0.604 0.130 0.451
Cd 0.490 0.492 0.955
Cd 0.967 0.469 0.862
Cd 0.990 0.992 0.954
Cd 0.467 0.969 0.862
Cd 0.014 0.516 0.051
Cd 0.514 0.016 0.051
Cd 0.037 0.039 0.144
Cd 0.537 0.539 0.144
O 0.934 0.435 0.735
O 0.439 0.934 0.736
O 0.241 0.743 0.951
O 0.654 0.660 0.613
O 0.217 0.222 0.865
O 0.738 0.240 0.951
O 0.655 0.140 0.563
O 0.173 0.138 0.614
O 0.720 0.718 0.865
O 0.149 0.632 0.565
O 0.570 0.570 0.271
O 0.071 0.068 0.271
O 0.881 0.845 0.441
O 0.286 0.787 0.140
O 0.852 0.341 0.391
O 0.358 0.368 0.442
O 0.265 0.267 0.054
O 0.787 0.289 0.140
O 0.360 0.850 0.393
O 0.765 0.767 0.055
Ba has 8 O at 2.75–2.87 Å; Mg has 5 O at 1.97–2.36 Å; Zn has 4 O at 1.96–2.18 Å; Cd has 5 or 6 O at 2.18–2.44 Å.
Volume 13.42 Å³/atom. Energy +1.4 meV/atom.
By those neighbours, the Ba polyhedra share corners, edges and faces with one another and form sheets; the Mg polyhedra share corners and edges with one another and form sheets; the Zn polyhedra share corners with one another and form sheets; the Cd polyhedra share corners and edges with one another and form sheets. All the bonds between cations and anions together form a three-dimensional network.

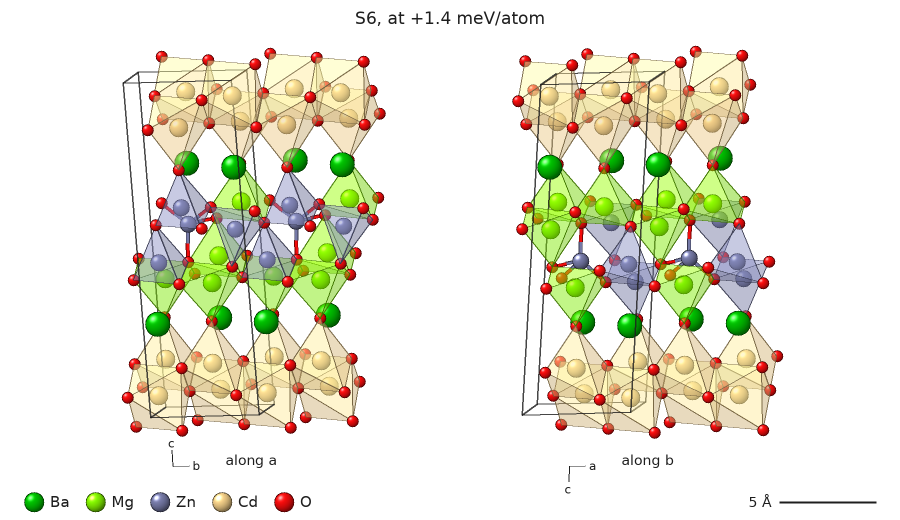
S6, at +1.4 meV/atom, seen along a (left) and along b (right), with its conventional cell outlined. Polyhedra are drawn round Mg, Zn and Cd where four to nine neighbours enclose it, and the bonds of Ba are left out.

S7, with 40 atoms in the cell that was calculated:
Cm; a 6.900, b 8.949, c 17.449, α 90.0, β 95.7, γ 90.0
Ba 4b 0.297 0.250 0.262
Ba 2a 0.916 0.000 0.737
Ba 2a 0.416 0.000 0.736
Mg 2a 0.578 0.000 0.381
Mg 2a 0.871 0.000 0.550
Mg 4b 0.636 0.751 0.615
Zn 4b 0.343 0.251 0.446
Zn 2a 0.076 0.000 0.380
Zn 2a 0.368 0.000 0.551
Cd 4b 0.743 0.750 0.047
Cd 2a 0.017 0.000 0.139
Cd 2a 0.516 0.000 0.140
Cd 2a 0.969 0.000 0.950
Cd 2a 0.469 0.000 0.950
Cd 4b 0.696 0.250 0.857
O 2a 0.050 0.000 0.266
O 2a 0.548 0.000 0.265
O 2a 0.743 0.000 0.050
O 4b 0.579 0.758 0.387
O 4b 0.515 0.252 0.136
O 2a 0.246 0.000 0.050
O 2a 0.339 0.000 0.438
O 2a 0.844 0.000 0.437
O 4b 0.664 0.751 0.730
O 4b 0.372 0.739 0.560
O 2a 0.698 0.000 0.861
O 2a 0.138 0.000 0.610
O 4b 0.468 0.250 0.947
O 2a 0.196 0.000 0.861
O 2a 0.631 0.000 0.609
Ba has 8 O at 2.76–2.83 Å; Mg has 5 O at 1.97–2.25 Å; Zn has 5 O at 1.96–2.34 Å; Cd has 5 or 6 O at 2.18–2.45 Å.
Volume 13.40 Å³/atom. Energy +1.6 meV/atom.
By those neighbours, the Ba polyhedra share corners, edges and faces with one another and form sheets; the Mg polyhedra share corners and edges with one another and form sheets; the Zn polyhedra share corners and edges with one another and form sheets; the Cd polyhedra share corners and edges with one another and form sheets. All the bonds between cations and anions together form a three-dimensional network.

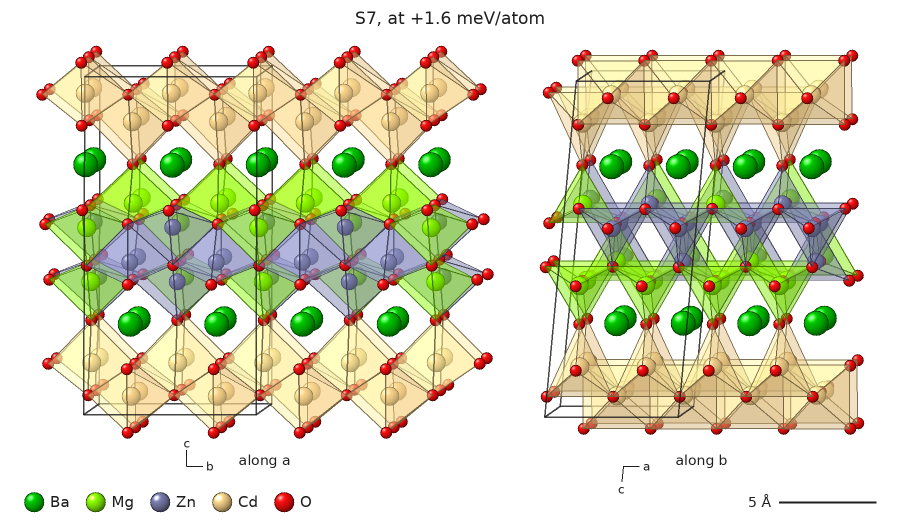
S7, at +1.6 meV/atom, seen along a (left) and along b (right), with its conventional cell outlined. Polyhedra are drawn round Mg, Zn and Cd, and the bonds of Ba are left out.

S8, with 40 atoms in the cell that was calculated:
P1; a 5.666, b 5.666, c 17.430, α 93.4, β 93.4, γ 105.4
Ba 0.561 0.566 0.261
Ba 0.058 0.062 0.260
Ba 0.425 0.930 0.734
Ba 0.929 0.432 0.735
Mg 0.101 0.104 0.445
Mg 0.088 0.588 0.380
Mg 0.400 0.403 0.615
Mg 0.884 0.385 0.548
Zn 0.601 0.629 0.446
Zn 0.581 0.112 0.379
Zn 0.365 0.894 0.551
Zn 0.883 0.910 0.616
Cd 0.507 0.508 0.046
Cd 0.530 0.032 0.138
Cd 0.007 0.008 0.046
Cd 0.031 0.531 0.139
Cd 0.483 0.984 0.949
Cd 0.983 0.484 0.949
Cd 0.959 0.961 0.857
Cd 0.460 0.461 0.856
O 0.560 0.062 0.265
O 0.066 0.558 0.264
O 0.256 0.757 0.049
O 0.346 0.352 0.388
O 0.779 0.783 0.135
O 0.760 0.260 0.049
O 0.873 0.330 0.436
O 0.857 0.819 0.386
O 0.281 0.278 0.135
O 0.355 0.863 0.437
O 0.432 0.426 0.731
O 0.928 0.926 0.730
O 0.130 0.133 0.559
O 0.208 0.712 0.860
O 0.642 0.147 0.608
O 0.659 0.619 0.558
O 0.730 0.732 0.946
O 0.713 0.210 0.860
O 0.169 0.633 0.608
O 0.234 0.234 0.946
Ba has 8 O at 2.74–2.88 Å; Mg has 5 O at 1.96–2.25 Å; Zn has 4 O at 1.95–2.17 Å; Cd has 5 or 6 O at 2.18–2.45 Å.
Volume 13.43 Å³/atom. Energy +1.7 meV/atom.
By those neighbours, the Ba polyhedra share corners, edges and faces with one another and form sheets; the Mg polyhedra share corners and edges with one another and form sheets; the Zn polyhedra share corners with one another and form sheets; the Cd polyhedra share corners and edges with one another and form sheets. All the bonds between cations and anions together form a three-dimensional network.

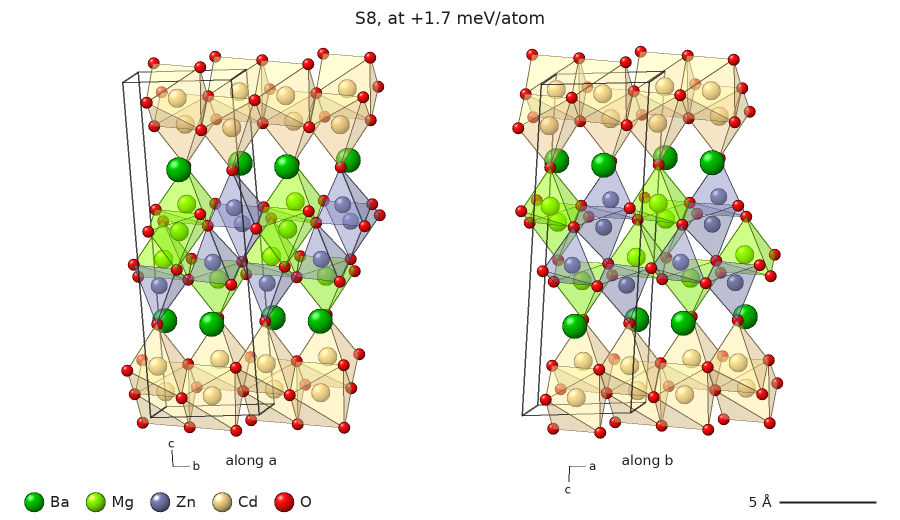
S8, at +1.7 meV/atom, seen along a (left) and along b (right), with its conventional cell outlined. Polyhedra are drawn round Mg, Zn and Cd, and the bonds of Ba are left out.

S9, with 60 atoms in the cell that was calculated:
Cm; a 34.668, b 3.449, c 13.464, α 90.0, β 90.0, γ 90.0
Ba 2a 0.544 0.000 0.251
Ba 2a 0.782 0.000 0.750
Ba 2a 0.544 0.000 0.918
Ba 2a 0.781 0.000 0.418
Ba 2a 0.544 0.000 0.584
Ba 2a 0.781 0.000 0.083
Mg 2a 0.605 0.500 0.083
Mg 2a 0.689 0.000 0.749
Mg 2a 0.604 0.500 0.749
Mg 2a 0.721 0.500 0.584
Mg 2a 0.605 0.500 0.416
Mg 2a 0.721 0.500 0.250
Zn 2a 0.637 0.000 0.248
Zn 2a 0.723 0.500 0.909
Zn 2a 0.636 0.000 0.914
Zn 2a 0.689 0.000 0.416
Zn 2a 0.637 0.000 0.582
Zn 2a 0.689 0.000 0.079
Cd 2a 0.843 0.500 0.918
Cd 2a 0.889 0.000 0.752
Cd 2a 0.937 0.500 0.252
Cd 2a 0.984 0.000 0.085
Cd 2a 0.842 0.500 0.585
Cd 2a 0.889 0.000 0.418
Cd 2a 0.937 0.500 0.919
Cd 2a 0.984 0.000 0.752
Cd 2a 0.842 0.500 0.251
Cd 2a 0.889 0.000 0.085
Cd 2a 0.937 0.500 0.585
Cd 2a 0.983 0.000 0.418
O 2a 0.888 0.000 0.919
O 2a 0.845 0.500 0.753
O 2a 0.981 0.000 0.252
O 2a 0.939 0.500 0.085
O 2a 0.608 0.500 0.255
O 2a 0.547 0.500 0.086
O 2a 0.694 0.000 0.917
O 2a 0.633 0.000 0.088
O 2a 0.779 0.500 0.919
O 2a 0.719 0.500 0.751
O 2a 0.887 0.000 0.585
O 2a 0.844 0.500 0.418
O 2a 0.982 0.000 0.919
O 2a 0.939 0.500 0.752
O 2a 0.607 0.500 0.922
O 2a 0.547 0.500 0.753
O 2a 0.693 0.000 0.593
O 2a 0.632 0.000 0.756
O 2a 0.779 0.500 0.586
O 2a 0.718 0.500 0.425
O 2a 0.887 0.000 0.251
O 2a 0.844 0.500 0.084
O 2a 0.981 0.000 0.585
O 2a 0.939 0.500 0.418
O 2a 0.607 0.500 0.589
O 2a 0.547 0.500 0.419
O 2a 0.694 0.000 0.259
O 2a 0.632 0.000 0.424
O 2a 0.779 0.500 0.253
O 2a 0.718 0.500 0.092
Ba has 8 O at 2.76–2.86 Å; Mg has 5 O at 1.97–2.36 Å; Zn has 4 or 5 O at 1.95–2.35 Å (uncounted ones from 2.35); Cd has 5 or 6 O at 2.19–2.45 Å.
Volume 13.41 Å³/atom. Energy +1.7 meV/atom.
By those neighbours, the Ba polyhedra share corners, edges and faces with one another and form sheets; the Mg polyhedra share corners and edges with one another and form sheets; the Zn polyhedra share corners and edges with one another and form chains; the Cd polyhedra share corners and edges with one another and form sheets. All the bonds between cations and anions together form a three-dimensional network.

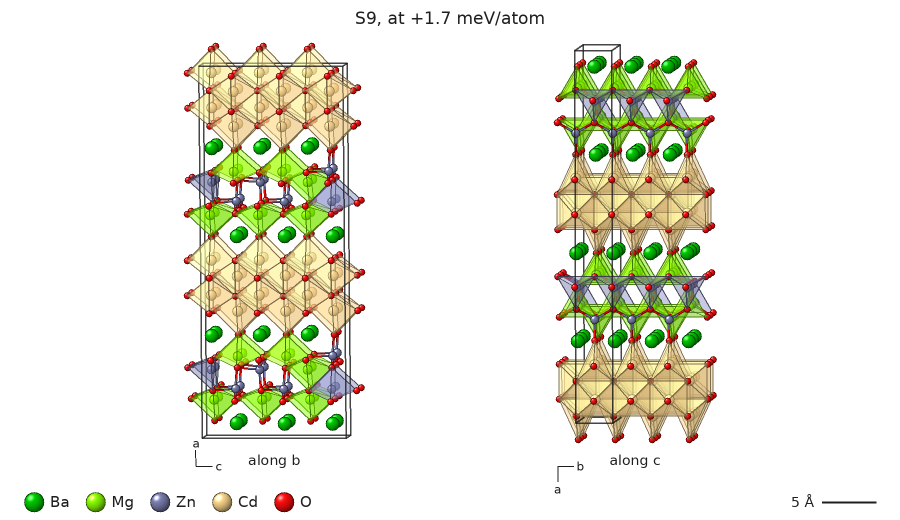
S9, at +1.7 meV/atom, seen along b (left) and along c (right), with its conventional cell outlined. Polyhedra are drawn round Mg, Zn and Cd where four to nine neighbours enclose it, and the bonds of Ba are left out.

S10, with 40 atoms in the cell that was calculated:
Cm; a 35.821, b 3.446, c 8.982, α 90.0, β 104.5, γ 90.0
Ba 2a 0.881 0.500 0.505
Ba 2a 0.618 0.000 0.493
Ba 2a 0.881 0.500 0.004
Ba 2a 0.618 0.000 0.991
Mg 2a 0.942 0.000 0.814
Mg 2a 0.974 0.500 0.598
Mg 2a 0.558 0.500 0.183
Mg 2a 0.941 0.000 0.321
Zn 2a 0.526 0.000 0.404
Zn 2a 0.974 0.500 0.107
Zn 2a 0.525 0.000 0.906
Zn 2a 0.559 0.500 0.692
Cd 2a 0.679 0.500 0.302
Cd 2a 0.726 0.000 0.598
Cd 2a 0.774 0.500 0.396
Cd 2a 0.820 0.000 0.693
Cd 2a 0.680 0.500 0.803
Cd 2a 0.726 0.000 0.099
Cd 2a 0.774 0.500 0.897
Cd 2a 0.820 0.000 0.193
O 2a 0.724 0.000 0.346
O 2a 0.681 0.500 0.555
O 2a 0.818 0.000 0.441
O 2a 0.776 0.500 0.648
O 2a 0.944 0.000 0.561
O 2a 0.884 0.000 0.756
O 2a 0.530 0.000 0.145
O 2a 0.969 0.500 0.826
O 2a 0.616 0.500 0.236
O 2a 0.555 0.500 0.414
O 2a 0.724 0.000 0.847
O 2a 0.681 0.500 0.053
O 2a 0.819 0.000 0.941
O 2a 0.776 0.500 0.148
O 2a 0.945 0.000 0.063
O 2a 0.884 0.000 0.254
O 2a 0.531 0.000 0.646
O 2a 0.969 0.500 0.344
O 2a 0.616 0.500 0.738
O 2a 0.555 0.500 0.929
Ba has 8 O at 2.77–2.87 Å; Mg has 5 O at 1.98–2.35 Å; Zn has 4 or 5 O at 1.95–2.36 Å (uncounted ones from 2.39); Cd has 5 or 6 O at 2.18–2.44 Å.
Volume 13.42 Å³/atom. Energy +1.8 meV/atom.
By those neighbours, the Ba polyhedra share corners, edges and faces with one another and form sheets; the Mg polyhedra share corners and edges with one another and form chains and sheets; the Zn polyhedra share corners and edges with one another and form sheets; the Cd polyhedra share corners and edges with one another and form sheets. All the bonds between cations and anions together form a three-dimensional network.

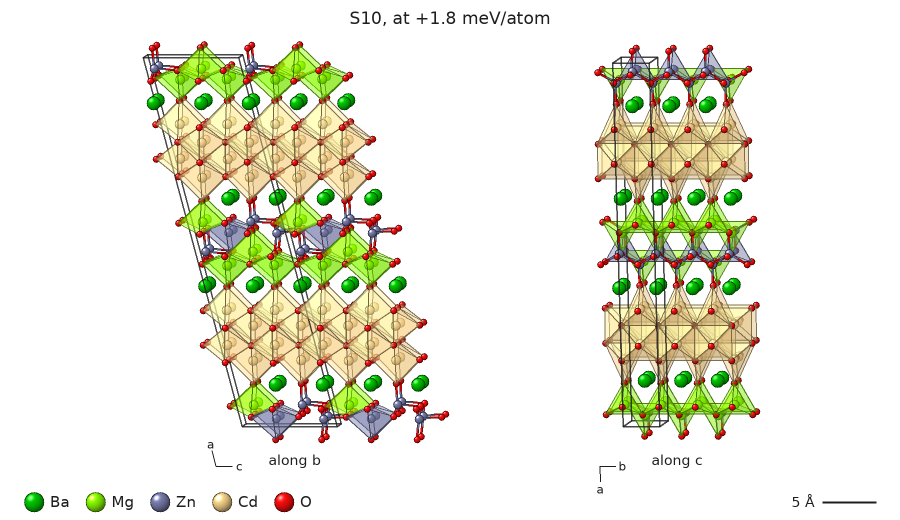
S10, at +1.8 meV/atom, seen along b (left) and along c (right), with its conventional cell outlined. Polyhedra are drawn round Mg, Zn and Cd where four to nine neighbours enclose it, and the bonds of Ba are left out.

S11, with 40 atoms in the cell that was calculated:
Imm2; a 3.451, b 8.944, c 34.742, α 90.0, β 90.0, γ 90.0
Ba 2a 0.500 0.500 0.107
Ba 4d 0.000 0.751 0.369
Ba 2b 0.500 0.000 0.106
Mg 4d 0.000 0.746 0.046
Mg 2a 0.500 0.500 0.013
Mg 2a 0.500 0.500 0.429
Zn 4d 0.000 0.748 0.461
Zn 2b 0.500 0.000 0.014
Zn 2b 0.500 0.000 0.428
Cd 2a 0.500 0.500 0.308
Cd 4d 0.000 0.750 0.262
Cd 2a 0.500 0.500 0.214
Cd 4d 0.000 0.750 0.167
Cd 2b 0.500 0.000 0.307
Cd 2b 0.500 0.000 0.213
O 2b 0.000 0.500 0.264
O 4d 0.500 0.751 0.306
O 2b 0.000 0.500 0.169
O 4d 0.500 0.750 0.212
O 2b 0.000 0.500 0.043
O 4d 0.000 0.750 0.103
O 2b 0.000 0.500 0.457
O 4d 0.500 0.742 0.018
O 2a 0.500 0.500 0.371
O 4d 0.500 0.743 0.432
O 2a 0.000 0.000 0.263
O 2a 0.000 0.000 0.169
O 2a 0.000 0.000 0.043
O 2a 0.000 0.000 0.456
O 2b 0.500 0.000 0.371
Ba has 8 O at 2.77–2.83 Å; Mg has 5 O at 1.98–2.28 Å; Zn has 5 O at 1.95–2.31 Å; Cd has 5 or 6 O at 2.19–2.45 Å.
Volume 13.40 Å³/atom. Energy +1.9 meV/atom.
By those neighbours, the Ba polyhedra share corners, edges and faces with one another and form sheets; the Mg polyhedra share corners and edges with one another and form chains and sheets; the Zn polyhedra share corners and edges with one another and form sheets; the Cd polyhedra share corners and edges with one another and form sheets. All the bonds between cations and anions together form a three-dimensional network.

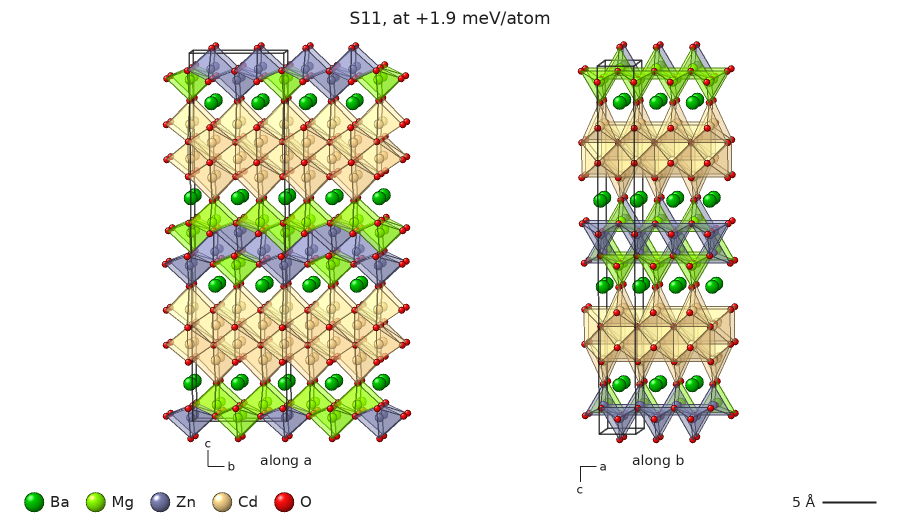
S11, at +1.9 meV/atom, seen along a (left) and along b (right), with its conventional cell outlined. Polyhedra are drawn round Mg, Zn and Cd, and the bonds of Ba are left out.

S12, with 60 atoms in the cell that was calculated:
Cm; a 104.134, b 3.452, c 4.475, α 90.0, β 90.0, γ 90.0
Ba 2a 0.363 0.500 0.251
Ba 2a 0.450 0.000 0.754
Ba 2a 0.196 0.000 0.254
Ba 2a 0.284 0.500 0.752
Ba 2a 0.030 0.500 0.251
Ba 2a 0.117 0.000 0.752
Mg 2a 0.342 0.000 0.748
Mg 2a 0.481 0.000 0.759
Mg 2a 0.176 0.500 0.758
Mg 2a 0.304 0.000 0.248
Mg 2a 0.009 0.000 0.755
Mg 2a 0.137 0.500 0.257
Zn 2a 0.332 0.500 0.245
Zn 2a 0.470 0.500 0.261
Zn 2a 0.165 0.000 0.261
Zn 2a 0.314 0.500 0.745
Zn 2a 0.499 0.000 0.259
Zn 2a 0.148 0.000 0.760
Cd 2a 0.430 0.500 0.252
Cd 2a 0.414 0.000 0.752
Cd 2a 0.398 0.500 0.252
Cd 2a 0.383 0.000 0.752
Cd 2a 0.263 0.000 0.253
Cd 2a 0.248 0.500 0.753
Cd 2a 0.232 0.000 0.253
Cd 2a 0.216 0.500 0.753
Cd 2a 0.097 0.500 0.251
Cd 2a 0.081 0.000 0.751
Cd 2a 0.065 0.500 0.250
Cd 2a 0.050 0.000 0.750
O 2a 0.415 0.000 0.252
O 2a 0.429 0.500 0.751
O 2a 0.383 0.000 0.252
O 2a 0.398 0.500 0.752
O 2a 0.342 0.000 0.259
O 2a 0.362 0.000 0.754
O 2a 0.480 0.000 0.240
O 2a 0.333 0.500 0.761
O 2a 0.451 0.500 0.248
O 2a 0.471 0.500 0.741
O 2a 0.248 0.500 0.253
O 2a 0.263 0.000 0.753
O 2a 0.217 0.500 0.253
O 2a 0.231 0.000 0.753
O 2a 0.175 0.500 0.245
O 2a 0.195 0.500 0.751
O 2a 0.313 0.500 0.261
O 2a 0.167 0.000 0.744
O 2a 0.284 0.000 0.254
O 2a 0.305 0.000 0.759
O 2a 0.082 0.000 0.251
O 2a 0.096 0.500 0.751
O 2a 0.050 0.000 0.250
O 2a 0.065 0.500 0.750
O 2a 0.009 0.000 0.243
O 2a 0.029 0.000 0.748
O 2a 0.146 0.000 0.243
O 2a 0.000 0.500 0.742
O 2a 0.118 0.500 0.250
O 2a 0.138 0.500 0.745
Ba has 8 O at 2.78–2.85 Å; Mg has 5 O at 1.97–2.33 Å; Zn has 5 O at 1.96–2.33 Å; Cd has 5 or 6 O at 2.20–2.44 Å.
Volume 13.41 Å³/atom. Energy +2.1 meV/atom.
By those neighbours, the Ba polyhedra share corners, edges and faces with one another and form sheets; the Mg polyhedra share corners with one another and form sheets; the Zn polyhedra share corners and edges with one another and form sheets; the Cd polyhedra share corners and edges with one another and form sheets. All the bonds between cations and anions together form a three-dimensional network.

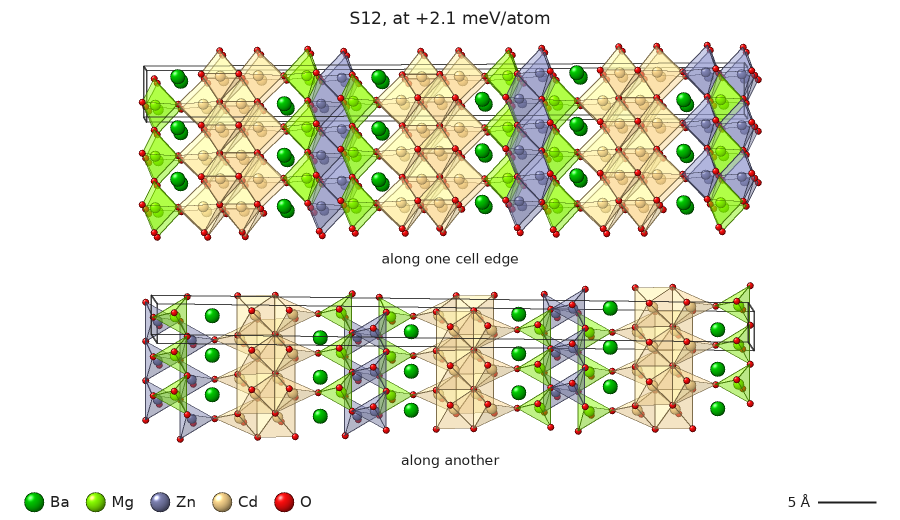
S12, at +2.1 meV/atom, seen along one cell edge (above) and along another (below), with its smallest cell outlined. Polyhedra are drawn round Mg, Zn and Cd where four to nine neighbours enclose it, and the bonds of Ba are left out.

S13, with 60 atoms in the cell that was calculated:
P1; a 3.452, b 4.476, c 52.094, α 90.0, β 88.1, γ 90.0
Ba 0.376 0.750 0.590
Ba 0.629 0.250 0.082
Ba 0.711 0.751 0.923
Ba 0.964 0.254 0.414
Ba 0.042 0.751 0.256
Ba 0.299 0.251 0.748
Mg 0.522 0.257 0.297
Mg 0.661 0.251 0.019
Mg 0.857 0.247 0.630
Mg 0.819 0.747 0.707
Mg 0.190 0.251 0.963
Mg 0.150 0.751 0.041
Zn 0.346 0.744 0.651
Zn 0.484 0.762 0.375
Zn 0.680 0.751 0.984
Zn 0.995 0.262 0.353
Zn 0.011 0.761 0.318
Zn 0.329 0.244 0.686
Cd 0.443 0.752 0.455
Cd 0.593 0.250 0.153
Cd 0.412 0.752 0.518
Cd 0.562 0.250 0.216
Cd 0.779 0.752 0.788
Cd 0.928 0.251 0.486
Cd 0.748 0.752 0.851
Cd 0.896 0.252 0.549
Cd 0.109 0.750 0.122
Cd 0.264 0.252 0.819
Cd 0.077 0.750 0.185
Cd 0.232 0.251 0.882
O 0.928 0.751 0.485
O 0.108 0.250 0.123
O 0.897 0.752 0.548
O 0.076 0.250 0.186
O 0.856 0.758 0.632
O 0.541 0.248 0.258
O 0.993 0.737 0.356
O 0.485 0.239 0.372
O 0.465 0.747 0.413
O 0.151 0.251 0.039
O 0.264 0.752 0.818
O 0.443 0.251 0.456
O 0.233 0.751 0.881
O 0.411 0.252 0.519
O 0.189 0.751 0.965
O 0.876 0.253 0.591
O 0.328 0.760 0.689
O 0.348 0.260 0.648
O 0.800 0.754 0.746
O 0.013 0.238 0.315
O 0.594 0.750 0.152
O 0.778 0.252 0.789
O 0.562 0.750 0.215
O 0.747 0.252 0.852
O 0.521 0.741 0.298
O 0.210 0.251 0.924
O 0.659 0.751 0.022
O 0.681 0.251 0.982
O 0.130 0.750 0.080
O 0.820 0.259 0.706
Ba has 8 O at 2.77–2.85 Å; Mg has 5 O at 1.96–2.31 Å; Zn has 5 O at 1.96–2.36 Å; Cd has 5 or 6 O at 2.20–2.45 Å.
Volume 13.41 Å³/atom. Energy +2.1 meV/atom.
By those neighbours, the Ba polyhedra share corners, edges and faces with one another and form sheets; the Mg polyhedra share corners and edges with one another and form sheets; the Zn polyhedra share corners and edges with one another and form sheets; the Cd polyhedra share corners and edges with one another and form sheets. All the bonds between cations and anions together form a three-dimensional network.

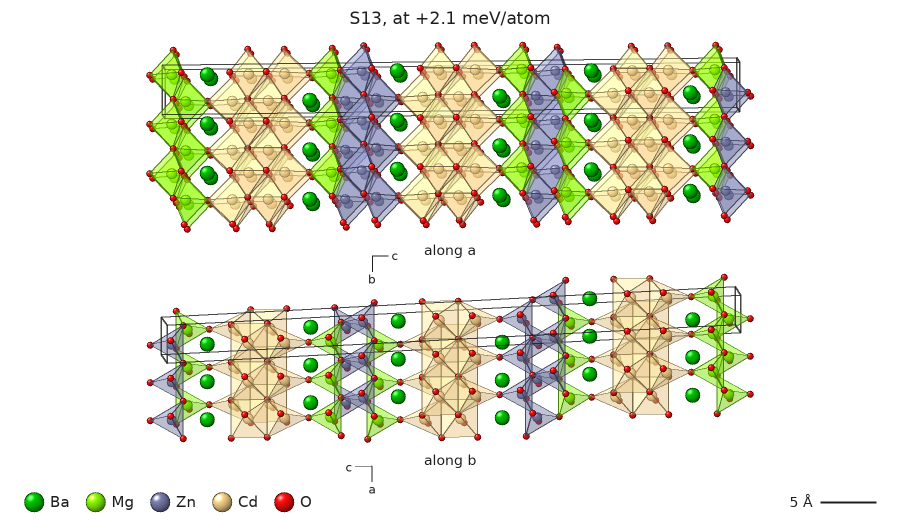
S13, at +2.1 meV/atom, seen along a (above) and along b (below), with its conventional cell outlined. Polyhedra are drawn round Mg, Zn and Cd, and the bonds of Ba are left out.

S14, with 40 atoms in the cell that was calculated:
Cm; a 35.877, b 3.451, c 8.942, α 90.0, β 104.4, γ 90.0
Ba 2a 0.956 0.500 0.453
Ba 2a 0.718 0.500 0.965
Ba 2a 0.955 0.500 0.953
Ba 2a 0.718 0.500 0.467
Mg 2a 0.895 0.000 0.144
Mg 2a 0.863 0.500 0.359
Mg 2a 0.778 0.000 0.275
Mg 2a 0.895 0.000 0.639
Zn 2a 0.810 0.500 0.553
Zn 2a 0.862 0.500 0.857
Zn 2a 0.810 0.500 0.059
Zn 2a 0.777 0.000 0.772
Cd 2a 0.657 0.000 0.155
Cd 2a 0.610 0.500 0.858
Cd 2a 0.562 0.000 0.060
Cd 2a 0.516 0.500 0.263
Cd 2a 0.656 0.000 0.654
Cd 2a 0.610 0.500 0.358
Cd 2a 0.562 0.000 0.560
Cd 2a 0.516 0.500 0.764
O 2a 0.612 0.500 0.110
O 2a 0.655 0.000 0.902
O 2a 0.518 0.500 0.515
O 2a 0.560 0.000 0.808
O 2a 0.892 0.000 0.392
O 2a 0.952 0.000 0.199
O 2a 0.806 0.500 0.806
O 2a 0.867 0.500 0.123
O 2a 0.720 0.000 0.219
O 2a 0.781 0.000 0.035
O 2a 0.612 0.500 0.609
O 2a 0.655 0.000 0.404
O 2a 0.518 0.500 0.015
O 2a 0.560 0.000 0.308
O 2a 0.891 0.000 0.890
O 2a 0.952 0.000 0.702
O 2a 0.806 0.500 0.306
O 2a 0.867 0.500 0.610
O 2a 0.720 0.000 0.718
O 2a 0.781 0.000 0.526
Ba has 8 O at 2.76–2.84 Å; Mg has 5 O at 1.97–2.29 Å; Zn has 5 O at 1.96–2.34 Å; Cd has 5 or 6 O at 2.19–2.45 Å.
Volume 13.40 Å³/atom. Energy +2.2 meV/atom.
By those neighbours, the Ba polyhedra share corners, edges and faces with one another and form sheets; the Mg polyhedra share corners and edges with one another and form sheets; the Zn polyhedra share corners and edges with one another and form sheets; the Cd polyhedra share corners and edges with one another and form sheets. All the bonds between cations and anions together form a three-dimensional network.

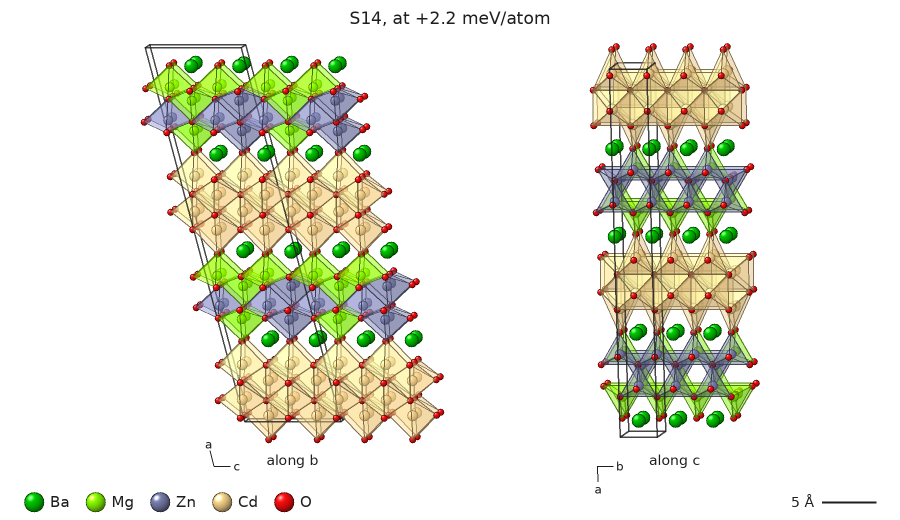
S14, at +2.2 meV/atom, seen along b (left) and along c (right), with its conventional cell outlined. Polyhedra are drawn round Mg, Zn and Cd, and the bonds of Ba are left out.

S27, with 40 atoms in the cell that was calculated:
Cm; a 69.626, b 3.473, c 4.507, α 90.0, β 90.0, γ 90.0
Ba 2a 0.238 0.000 0.743
Ba 2a 0.121 0.000 0.245
Ba 2a 0.038 0.500 0.747
Ba 2a 0.369 0.500 0.245
Mg 2a 0.151 0.500 0.737
Mg 2a 0.456 0.000 0.237
Mg 2a 0.441 0.500 0.734
Mg 2a 0.399 0.000 0.738
Zn 2a 0.209 0.500 0.232
Zn 2a 0.193 0.000 0.732
Zn 2a 0.167 0.000 0.232
Zn 2a 0.415 0.500 0.233
Cd 2a 0.091 0.500 0.748
Cd 2a 0.069 0.000 0.248
Cd 2a 0.292 0.000 0.748
Cd 2a 0.269 0.500 0.247
Cd 2a 0.339 0.000 0.748
Cd 2a 0.316 0.500 0.248
Cd 2a 0.006 0.000 0.247
Cd 2a 0.486 0.000 0.747
O 2a 0.070 0.000 0.748
O 2a 0.090 0.500 0.248
O 2a 0.270 0.500 0.748
O 2a 0.291 0.000 0.248
O 2a 0.207 0.500 0.766
O 2a 0.238 0.500 0.255
O 2a 0.165 0.000 0.767
O 2a 0.195 0.000 0.269
O 2a 0.123 0.500 0.753
O 2a 0.153 0.500 0.264
O 2a 0.317 0.500 0.748
O 2a 0.338 0.000 0.248
O 2a 0.006 0.000 0.747
O 2a 0.037 0.000 0.248
O 2a 0.454 0.000 0.761
O 2a 0.485 0.000 0.248
O 2a 0.413 0.500 0.761
O 2a 0.443 0.500 0.262
O 2a 0.370 0.000 0.751
O 2a 0.400 0.000 0.260
Ba has 8 O at 2.77–2.89 Å; Mg has 4 or 5 O at 1.97–2.36 Å (uncounted ones from 2.38); Zn has 4 O at 1.96–2.13 Å; Cd has 5 or 6 O at 2.18–2.45 Å.
Volume 13.62 Å³/atom. Energy +3.8 meV/atom.
By those neighbours, the Ba polyhedra share corners, edges and faces with one another and form sheets; the Mg polyhedra share corners and edges with one another and form chains and sheets; the Zn polyhedra share corners with one another and form chains and sheets; the Cd polyhedra share corners and edges with one another and form sheets. All the bonds between cations and anions together form a three-dimensional network.

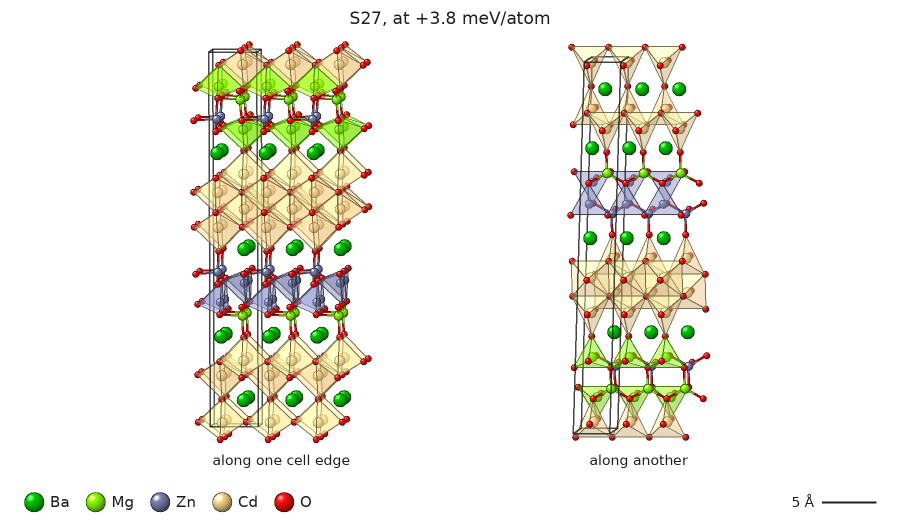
S27, at +3.8 meV/atom, seen along one cell edge (left) and along another (right), with its smallest cell outlined. Polyhedra are drawn round Mg, Zn and Cd where four to nine neighbours enclose it, and the bonds of Ba are left out.

S64, with 60 atoms in the cell that was calculated:
Pm; a 3.469, b 4.454, c 52.428, α 90.0, β 90.0, γ 90.0
Ba 1b 0.286 0.500 0.213
Ba 1a 0.783 0.000 0.264
Ba 1b 0.287 0.500 0.070
Ba 1a 0.284 0.000 0.593
Ba 1b 0.784 0.500 0.419
Ba 1b 0.286 0.500 0.750
Mg 1b 0.283 0.500 0.302
Mg 1b 0.785 0.500 0.633
Mg 1a 0.283 0.000 0.379
Mg 1b 0.788 0.500 0.953
Mg 1a 0.288 0.000 0.974
Mg 1a 0.785 0.000 0.710
Zn 1a 0.783 0.000 0.324
Zn 1a 0.787 0.000 0.031
Zn 1b 0.287 0.500 0.009
Zn 1a 0.285 0.000 0.654
Zn 1b 0.783 0.500 0.358
Zn 1b 0.285 0.500 0.689
Cd 1a 0.787 0.000 0.111
Cd 1b 0.287 0.500 0.142
Cd 1a 0.787 0.000 0.172
Cd 1a 0.283 0.000 0.460
Cd 1b 0.783 0.500 0.490
Cd 1a 0.283 0.000 0.522
Cd 1b 0.784 0.500 0.553
Cd 1a 0.786 0.000 0.790
Cd 1b 0.286 0.500 0.821
Cd 1a 0.787 0.000 0.852
Cd 1b 0.287 0.500 0.886
Cd 1a 0.787 0.000 0.914
O 1a 0.287 0.000 0.142
O 1b 0.787 0.500 0.111
O 1a 0.786 0.000 0.215
O 1b 0.787 0.500 0.172
O 1a 0.283 0.000 0.304
O 1b 0.283 0.500 0.263
O 1a 0.287 0.000 0.011
O 1b 0.783 0.500 0.320
O 1a 0.787 0.000 0.069
O 1b 0.787 0.500 0.028
O 1a 0.783 0.000 0.489
O 1b 0.283 0.500 0.461
O 1a 0.783 0.000 0.552
O 1b 0.283 0.500 0.523
O 1a 0.785 0.000 0.635
O 1b 0.784 0.500 0.595
O 1a 0.783 0.000 0.361
O 1b 0.285 0.500 0.651
O 1a 0.284 0.000 0.418
O 1b 0.283 0.500 0.377
O 1a 0.286 0.000 0.820
O 1b 0.786 0.500 0.792
O 1a 0.287 0.000 0.884
O 1b 0.787 0.500 0.853
O 1a 0.788 0.000 0.956
O 1b 0.787 0.500 0.915
O 1a 0.285 0.000 0.692
O 1b 0.288 0.500 0.972
O 1a 0.786 0.000 0.748
O 1b 0.785 0.500 0.708
Ba has 7 or 8 O at 2.58–2.83 Å; Mg has 5 O at 1.97–2.23 Å; Zn has 5 O at 1.96–2.23 Å; Cd has 5 or 6 O at 2.19–2.45 Å.
Volume 13.50 Å³/atom. Energy +9.9 meV/atom.
By those neighbours, the Ba polyhedra share corners, edges and faces with one another and form sheets; the Mg polyhedra share corners and edges with one another and form sheets; the Zn polyhedra share corners and edges with one another and form sheets; the Cd polyhedra share corners and edges with one another and form sheets. All the bonds between cations and anions together form a three-dimensional network.

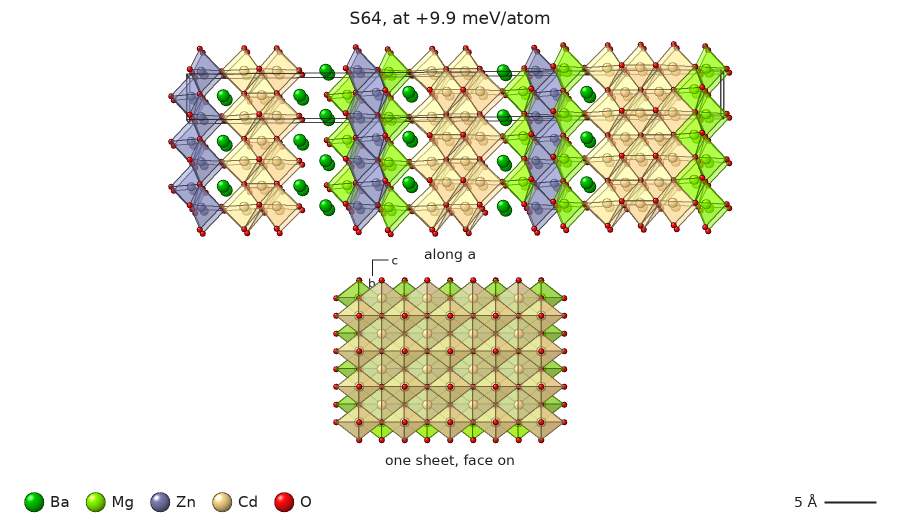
S64, at +9.9 meV/atom, seen along a (above) and as one sheet, face on (below), with its conventional cell outlined. Polyhedra are drawn round Mg, Zn and Cd, and the bonds of Ba are left out.

S67, with 60 atoms in the cell that was calculated:
Pm; a 3.469, b 4.454, c 52.436, α 90.0, β 90.0, γ 90.0
Ba 1b 0.295 0.500 0.071
Ba 1a 0.295 0.000 0.916
Ba 1b 0.792 0.500 0.421
Ba 1a 0.793 0.000 0.123
Ba 1a 0.792 0.000 0.265
Ba 1b 0.795 0.500 0.742
Mg 1b 0.292 0.500 0.305
Mg 1a 0.794 0.000 0.645
Mg 1b 0.294 0.500 0.625
Mg 1a 0.294 0.000 0.702
Mg 1b 0.795 0.500 0.956
Mg 1a 0.796 0.000 0.033
Zn 1a 0.292 0.000 0.383
Zn 1b 0.296 0.500 0.011
Zn 1a 0.295 0.000 0.977
Zn 1b 0.792 0.500 0.360
Zn 1a 0.792 0.000 0.326
Zn 1b 0.794 0.500 0.681
Cd 1a 0.292 0.000 0.462
Cd 1b 0.292 0.500 0.163
Cd 1a 0.293 0.000 0.524
Cd 1b 0.291 0.500 0.224
Cd 1a 0.294 0.000 0.586
Cd 1a 0.295 0.000 0.782
Cd 1b 0.792 0.500 0.493
Cd 1a 0.295 0.000 0.845
Cd 1b 0.794 0.500 0.557
Cd 1b 0.795 0.500 0.813
Cd 1a 0.792 0.000 0.194
Cd 1b 0.796 0.500 0.876
O 1a 0.792 0.000 0.492
O 1b 0.293 0.500 0.121
O 1a 0.794 0.000 0.556
O 1b 0.792 0.500 0.194
O 1a 0.294 0.000 0.627
O 1b 0.292 0.500 0.266
O 1a 0.792 0.000 0.364
O 1b 0.292 0.500 0.380
O 1a 0.292 0.000 0.421
O 1b 0.796 0.500 0.031
O 1a 0.795 0.000 0.812
O 1b 0.292 0.500 0.463
O 1a 0.795 0.000 0.874
O 1b 0.293 0.500 0.525
O 1a 0.795 0.000 0.958
O 1b 0.294 0.500 0.587
O 1a 0.794 0.000 0.683
O 1b 0.794 0.500 0.644
O 1a 0.294 0.000 0.740
O 1b 0.792 0.500 0.323
O 1a 0.291 0.000 0.163
O 1b 0.296 0.500 0.784
O 1a 0.292 0.000 0.224
O 1b 0.295 0.500 0.846
O 1a 0.292 0.000 0.307
O 1b 0.796 0.500 0.918
O 1a 0.296 0.000 0.015
O 1b 0.295 0.500 0.974
O 1a 0.796 0.000 0.072
O 1b 0.294 0.500 0.700
Ba has 7 or 8 O at 2.59–2.83 Å; Mg has 5 O at 1.97–2.23 Å; Zn has 5 O at 1.96–2.23 Å; Cd has 5 or 6 O at 2.19–2.46 Å.
Volume 13.50 Å³/atom. Energy +9.9 meV/atom.
By those neighbours, the Ba polyhedra share corners, edges and faces with one another and form sheets; the Mg polyhedra share corners and edges with one another and form sheets; the Zn polyhedra share corners and edges with one another and form sheets; the Cd polyhedra share corners and edges with one another and form sheets. All the bonds between cations and anions together form a three-dimensional network.

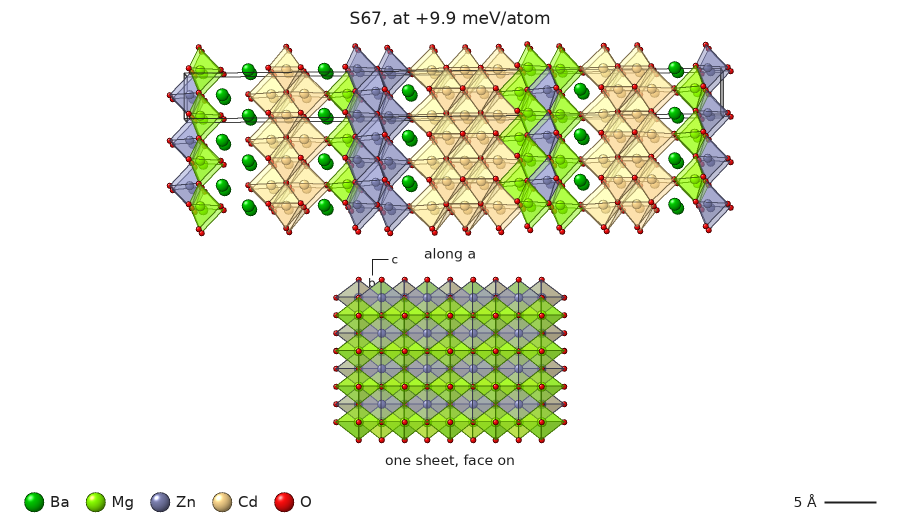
S67, at +9.9 meV/atom, seen along a (above) and as one sheet, face on (below), with its conventional cell outlined. Polyhedra are drawn round Mg, Zn and Cd, and the bonds of Ba are left out.

S163, with 60 atoms in the cell that was calculated:
P1; a 3.467, b 4.459, c 52.526, α 90.0, β 90.0, γ 90.0
Ba 0.311 0.751 0.850
Ba 0.811 0.251 0.739
Ba 0.303 0.752 0.932
Ba 0.308 0.250 0.409
Ba 0.812 0.750 0.582
Ba 0.302 0.751 0.252
Mg 0.311 0.751 0.699
Mg 0.301 0.754 0.993
Mg 0.806 0.750 0.369
Mg 0.312 0.251 0.622
Mg 0.801 0.752 0.049
Mg 0.803 0.251 0.292
Zn 0.811 0.251 0.678
Zn 0.802 0.254 0.972
Zn 0.306 0.251 0.347
Zn 0.812 0.751 0.643
Zn 0.301 0.254 0.029
Zn 0.304 0.751 0.313
Cd 0.806 0.251 0.892
Cd 0.812 0.251 0.808
Cd 0.310 0.751 0.779
Cd 0.311 0.250 0.542
Cd 0.811 0.750 0.511
Cd 0.310 0.250 0.479
Cd 0.809 0.750 0.449
Cd 0.802 0.251 0.212
Cd 0.301 0.751 0.181
Cd 0.801 0.251 0.150
Cd 0.301 0.750 0.117
Cd 0.801 0.250 0.089
O 0.827 0.251 0.850
O 0.798 0.751 0.891
O 0.311 0.251 0.781
O 0.809 0.751 0.807
O 0.311 0.251 0.697
O 0.311 0.751 0.737
O 0.302 0.247 0.991
O 0.811 0.751 0.681
O 0.806 0.250 0.933
O 0.801 0.748 0.974
O 0.811 0.250 0.512
O 0.311 0.750 0.541
O 0.810 0.250 0.450
O 0.310 0.750 0.478
O 0.806 0.250 0.367
O 0.807 0.750 0.407
O 0.812 0.251 0.640
O 0.306 0.750 0.351
O 0.312 0.250 0.584
O 0.312 0.750 0.624
O 0.301 0.251 0.182
O 0.802 0.751 0.211
O 0.301 0.250 0.118
O 0.801 0.751 0.149
O 0.801 0.248 0.047
O 0.801 0.750 0.087
O 0.304 0.250 0.310
O 0.301 0.747 0.031
O 0.803 0.250 0.254
O 0.804 0.750 0.294
Ba has 8 O at 2.74–2.86 Å; Mg has 5 O at 1.95–2.26 Å; Zn has 5 O at 1.97–2.26 Å; Cd has 4 to 6 O at 2.17–2.45 Å.
Volume 13.54 Å³/atom. Energy +12.5 meV/atom.
By those neighbours, the Ba polyhedra share corners, edges and faces with one another and form sheets; the Mg polyhedra share corners with one another and form sheets; the Zn polyhedra share corners and edges with one another and form sheets; the Cd polyhedra share corners and edges with one another and form sheets. All the bonds between cations and anions together form a three-dimensional network.

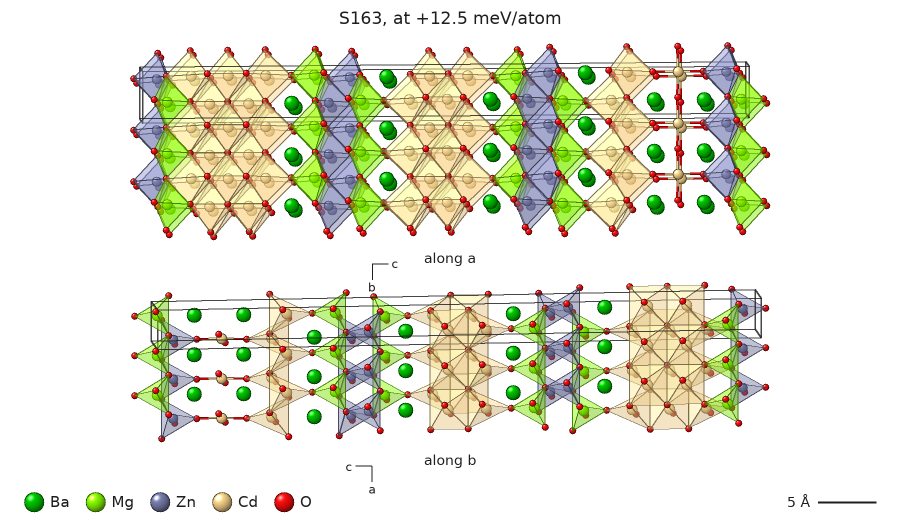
S163, at +12.5 meV/atom, seen along a (above) and along b (below), with its conventional cell outlined. Polyhedra are drawn round Mg, Zn and Cd where four to nine neighbours enclose it, and the bonds of Ba are left out.

The lowest state's formation energy from the elements is -2.018 eV per atom. It lies at +54.5 meV/atom against the lowest mixture of the competing phases that were tried. At 0 K in this potential, BaMgZnCd2O5 is unstable against decomposition into CdO, MgO and BaZnO2. In this potential, at 100, 200, 300, 450, 600, 750 and 900 K BaMgZnCd2O5 is unstable, and would split into BaZnO2, CdO and MgO.
